# The melt: density, structure, diffusion, conductivity and viscosity: ZnSb12O19, polymorph S1

The nominal charges in ZnSb12O19 are Zn +2, Sb +3 and O -2.

Classical molecular dynamics of the melt in a learned interatomic potential, with diffusion from mean squared displacements and viscosity from the Green–Kubo relation. A melt has no memory of a polymorph, so this holds for the composition. The box holds 512 atoms for 82 ps, so the melt cannot part into two liquids or lose a gas as a real one might, and diffusion in so small a box is somewhat too slow. The nuclei are classical, and the potential has no explicit electrons.

A box of 512 atoms was melted at 1840 K and drawn out into a cube. Copies were run at 1.05, 1.2 and 1.35 times 1320 K, a working value that was set from the runs on polymorph S1 and is not a melting point. Each settled for 12 ps and was measured for 20 ps at zero pressure, and then ran for 50 ps at its mean volume with a weak thermostat. The time step was 2 fs.

A run is left out if it swelled to over 2.5 times the volume of the crystal at rest, as when something boils off, or if its volume drifted steadily by over 6% from the first three tenths of the measured stretch to the last three. So is any run hotter than one that swelled.

| T (K) | Volume over the crystal's | Drift (%) | Kept |
| --- | --- | --- | --- |
| 1390 | 1.30 ± 0.01 | -1.2 | yes |
| 1580 | 1.30 ± 0.01 | 0.3 | yes |
| 1780 | 1.35 ± 0.02 | 3.9 | yes |

At 1780 K the volume still changed by over 3%, so the values there are rough.

## Density and heat capacity

The enthalpy is measured from the crystal at rest, whose volume is 16.70 Å³ per atom. Errors are from five blocks, and are doubled, since a melt's blocks are correlated. The density is 1.66054 × 57.203/V, where 57.203 is the mean atomic mass.

| T set (K) | T found (K) | Enthalpy (meV/atom) | V (Å³/atom) | Density (g/cm³) |
| --- | --- | --- | --- | --- |
| 1390 | 1390 | 456.7 ± 3.0 | 21.76 ± 0.15 | 4.364 ± 0.030 |
| 1580 | 1562 | 515.9 ± 8.3 | 21.68 ± 0.16 | 4.382 ± 0.032 |
| 1780 | 1764 | 586.0 ± 3.4 | 22.49 ± 0.41 | 4.224 ± 0.077 |

A melt that is still settling, or boiling, shows a drift. These are successive tenths of each measured stretch, as the enthalpy and V.

| Tenth | 1390 K | 1580 K | 1780 K |
| --- | --- | --- | --- |
| 1 | 458.3, 22.12 | 532.9, 22.00 | 576.0, 21.78 |
| 2 | 445.9, 21.83 | 530.4, 21.49 | 588.3, 21.85 |
| 3 | 455.3, 21.89 | 509.2, 21.19 | 584.9, 22.28 |
| 4 | 461.0, 21.61 | 515.0, 21.77 | 583.0, 22.64 |
| 5 | 456.3, 21.69 | 509.8, 21.95 | 576.3, 22.20 |
| 6 | 452.4, 22.00 | 513.7, 21.85 | 599.2, 22.64 |
| 7 | 458.8, 21.49 | 507.0, 21.64 | 598.1, 23.02 |
| 8 | 459.1, 21.56 | 508.9, 21.40 | 585.4, 23.16 |
| 9 | 460.4, 21.72 | 530.1, 21.91 | 579.9, 22.74 |
| 10 | 460.0, 21.73 | 502.0, 21.56 | 589.0, 22.59 |

A straight line's slope is Σ (T − T̄) y / Σ (T − T̄)², with the temperatures found, and its error is from the points' errors or their scatter, whichever is larger. With y = ln V the expansion is 6.34/70088 = 90 ± 59 × 10⁻⁶/K, and with y the enthalpy the heat capacity is 24228/70088 = 0.3457 meV/K per atom, or 4.01 ± 0.14 k.

## Structure

g(r) is the density of one element's atoms at a distance r from another's, over their mean density. It was gathered in steps of 0.05 Å, and is printed in steps of 0.1 Å from the first that isn't empty.

At 1390 K:

| r (Å) | O–O | O–Zn | O–Sb | Zn–Zn | Zn–Sb | Sb–Sb |
| --- | --- | --- | --- | --- | --- | --- |
| 1.65 | 0 | 0.17 | 0 | 0 | 0 | 0 |
| 1.75 | 0 | 2.21 | 0.28 | 0 | 0 | 0 |
| 1.85 | 0 | 5.96 | 3.96 | 0 | 0 | 0 |
| 1.95 | 0 | 6.88 | 8.71 | 0 | 0 | 0 |
| 2.05 | 0 | 5.16 | 6.04 | 0 | 0 | 0 |
| 2.15 | 0 | 3.25 | 2.30 | 0 | 0 | 0 |
| 2.25 | 0.02 | 1.96 | 0.75 | 0 | 0 | 0 |
| 2.35 | 0.15 | 1.25 | 0.35 | 0 | 0 | 0 |
| 2.45 | 0.46 | 0.88 | 0.28 | 0.18 | 0 | 0 |
| 2.55 | 1.07 | 0.65 | 0.27 | 0.08 | 0.02 | 0 |
| 2.65 | 1.80 | 0.55 | 0.29 | 0.87 | 0.05 | 0 |
| 2.75 | 2.36 | 0.53 | 0.35 | 1.17 | 0.24 | 0 |
| 2.85 | 2.55 | 0.50 | 0.39 | 1.84 | 0.68 | 0.01 |
| 2.95 | 2.55 | 0.51 | 0.44 | 2.74 | 1.23 | 0.06 |
| 3.05 | 2.15 | 0.55 | 0.49 | 3.05 | 1.87 | 0.20 |
| 3.15 | 1.69 | 0.62 | 0.54 | 2.56 | 2.32 | 0.46 |
| 3.25 | 1.27 | 0.62 | 0.57 | 3.00 | 2.73 | 0.93 |
| 3.35 | 0.97 | 0.65 | 0.62 | 2.62 | 2.81 | 1.51 |
| 3.45 | 0.78 | 0.80 | 0.69 | 2.51 | 2.62 | 1.95 |
| 3.55 | 0.69 | 0.85 | 0.74 | 1.84 | 2.40 | 2.25 |
| 3.65 | 0.61 | 0.85 | 0.79 | 1.37 | 2.10 | 2.26 |
| 3.75 | 0.59 | 0.93 | 0.88 | 1.26 | 1.65 | 2.08 |
| 3.85 | 0.56 | 0.97 | 0.91 | 0.94 | 1.34 | 1.72 |
| 3.95 | 0.58 | 0.91 | 0.96 | 0.53 | 1.14 | 1.34 |
| 4.05 | 0.59 | 1.04 | 0.99 | 0.47 | 0.93 | 1.18 |
| 4.15 | 0.64 | 1.10 | 1.06 | 0.51 | 0.84 | 1.11 |
| 4.25 | 0.67 | 1.19 | 1.11 | 0.43 | 0.79 | 1.05 |
| 4.35 | 0.71 | 1.20 | 1.17 | 0.44 | 0.78 | 1.07 |
| 4.45 | 0.79 | 1.37 | 1.26 | 0.39 | 0.70 | 1.03 |
| 4.55 | 0.85 | 1.33 | 1.29 | 0.43 | 0.71 | 1.00 |
| 4.65 | 0.92 | 1.29 | 1.29 | 0.54 | 0.73 | 0.98 |
| 4.75 | 0.98 | 1.20 | 1.22 | 0.46 | 0.69 | 0.94 |
| 4.85 | 1.04 | 1.14 | 1.14 | 0.38 | 0.67 | 0.93 |
| 4.95 | 1.09 | 1.03 | 1.05 | 0.45 | 0.72 | 0.91 |
| 5.05 | 1.12 | 1.01 | 0.97 | 0.67 | 0.72 | 0.90 |
| 5.15 | 1.14 | 0.85 | 0.93 | 0.67 | 0.76 | 0.87 |
| 5.25 | 1.17 | 0.86 | 0.90 | 0.76 | 0.77 | 0.88 |
| 5.35 | 1.18 | 0.82 | 0.90 | 0.56 | 0.82 | 0.86 |
| 5.45 | 1.18 | 0.81 | 0.91 | 0.86 | 0.84 | 0.87 |
| 5.55 | 1.15 | 0.81 | 0.93 | 0.77 | 0.92 | 0.87 |
| 5.65 | 1.13 | 0.87 | 0.94 | 0.85 | 0.89 | 0.88 |
| 5.75 | 1.07 | 0.87 | 0.96 | 1.06 | 0.97 | 0.88 |
| 5.85 | 1.04 | 0.87 | 0.98 | 0.99 | 1.00 | 0.89 |
| 5.95 | 1.00 | 0.98 | 0.99 | 1.11 | 1.01 | 0.90 |

At 1580 K:

| r (Å) | O–O | O–Zn | O–Sb | Zn–Zn | Zn–Sb | Sb–Sb |
| --- | --- | --- | --- | --- | --- | --- |
| 1.65 | 0 | 0.23 | 0 | 0 | 0 | 0 |
| 1.75 | 0 | 1.98 | 0.39 | 0 | 0 | 0 |
| 1.85 | 0 | 5.51 | 3.93 | 0 | 0 | 0 |
| 1.95 | 0 | 6.70 | 8.02 | 0 | 0 | 0 |
| 2.05 | 0 | 5.39 | 5.85 | 0 | 0 | 0 |
| 2.15 | 0.01 | 3.37 | 2.53 | 0 | 0 | 0 |
| 2.25 | 0.05 | 2.01 | 0.98 | 0 | 0 | 0 |
| 2.35 | 0.21 | 1.33 | 0.48 | 0 | 0 | 0 |
| 2.45 | 0.55 | 0.98 | 0.34 | 0.19 | 0 | 0 |
| 2.55 | 1.15 | 0.63 | 0.31 | 0.50 | 0.02 | 0 |
| 2.65 | 1.80 | 0.62 | 0.33 | 1.34 | 0.08 | 0 |
| 2.75 | 2.25 | 0.52 | 0.37 | 1.97 | 0.33 | 0.01 |
| 2.85 | 2.48 | 0.58 | 0.40 | 2.79 | 0.60 | 0.02 |
| 2.95 | 2.36 | 0.54 | 0.44 | 3.37 | 1.21 | 0.10 |
| 3.05 | 2.09 | 0.58 | 0.49 | 3.79 | 1.77 | 0.27 |
| 3.15 | 1.66 | 0.67 | 0.53 | 4.51 | 2.24 | 0.57 |
| 3.25 | 1.30 | 0.68 | 0.57 | 3.24 | 2.66 | 0.97 |
| 3.35 | 1.03 | 0.72 | 0.61 | 3.24 | 2.67 | 1.50 |
| 3.45 | 0.84 | 0.78 | 0.67 | 3.26 | 2.61 | 1.91 |
| 3.55 | 0.72 | 0.82 | 0.72 | 2.54 | 2.32 | 2.16 |
| 3.65 | 0.66 | 0.90 | 0.77 | 2.36 | 2.10 | 2.23 |
| 3.75 | 0.60 | 0.95 | 0.83 | 2.04 | 1.76 | 2.06 |
| 3.85 | 0.59 | 0.94 | 0.88 | 1.38 | 1.36 | 1.76 |
| 3.95 | 0.59 | 1.04 | 0.95 | 1.03 | 1.12 | 1.41 |
| 4.05 | 0.61 | 1.09 | 1.01 | 1.14 | 0.85 | 1.21 |
| 4.15 | 0.65 | 1.14 | 1.05 | 1.03 | 0.83 | 1.10 |
| 4.25 | 0.70 | 1.15 | 1.10 | 0.98 | 0.76 | 1.07 |
| 4.35 | 0.75 | 1.27 | 1.18 | 0.67 | 0.68 | 1.00 |
| 4.45 | 0.80 | 1.32 | 1.24 | 0.98 | 0.71 | 1.01 |
| 4.55 | 0.86 | 1.30 | 1.29 | 0.64 | 0.69 | 1.00 |
| 4.65 | 0.92 | 1.28 | 1.27 | 0.56 | 0.67 | 0.96 |
| 4.75 | 0.97 | 1.20 | 1.22 | 0.81 | 0.66 | 0.93 |
| 4.85 | 1.03 | 1.16 | 1.15 | 0.59 | 0.68 | 0.90 |
| 4.95 | 1.08 | 1.05 | 1.08 | 0.70 | 0.67 | 0.92 |
| 5.05 | 1.12 | 0.96 | 1.00 | 0.76 | 0.71 | 0.88 |
| 5.15 | 1.14 | 0.93 | 0.95 | 0.75 | 0.74 | 0.85 |
| 5.25 | 1.16 | 0.84 | 0.92 | 0.92 | 0.76 | 0.86 |
| 5.35 | 1.15 | 0.85 | 0.93 | 0.79 | 0.79 | 0.86 |
| 5.45 | 1.17 | 0.85 | 0.92 | 1.02 | 0.81 | 0.87 |
| 5.55 | 1.13 | 0.84 | 0.94 | 0.86 | 0.86 | 0.89 |
| 5.65 | 1.12 | 0.86 | 0.95 | 0.88 | 0.91 | 0.89 |
| 5.75 | 1.08 | 0.88 | 0.95 | 1.17 | 0.96 | 0.91 |
| 5.85 | 1.03 | 0.89 | 0.97 | 1.01 | 1.05 | 0.92 |
| 5.95 | 1.01 | 0.90 | 0.98 | 1.26 | 0.98 | 0.94 |

At 1780 K:

| r (Å) | O–O | O–Zn | O–Sb | Zn–Zn | Zn–Sb | Sb–Sb |
| --- | --- | --- | --- | --- | --- | --- |
| 1.65 | 0 | 0.31 | 0.01 | 0 | 0 | 0 |
| 1.75 | 0 | 2.62 | 0.48 | 0 | 0 | 0 |
| 1.85 | 0 | 5.88 | 4.10 | 0 | 0 | 0 |
| 1.95 | 0 | 6.26 | 7.76 | 0 | 0 | 0 |
| 2.05 | 0 | 4.74 | 5.87 | 0 | 0 | 0 |
| 2.15 | 0.01 | 3.22 | 2.78 | 0 | 0 | 0 |
| 2.25 | 0.07 | 2.10 | 1.20 | 0 | 0 | 0 |
| 2.35 | 0.26 | 1.38 | 0.61 | 0.10 | 0 | 0 |
| 2.45 | 0.64 | 0.92 | 0.39 | 0.10 | 0.02 | 0 |
| 2.55 | 1.18 | 0.77 | 0.37 | 0.17 | 0.05 | 0 |
| 2.65 | 1.76 | 0.62 | 0.37 | 0.81 | 0.15 | 0 |
| 2.75 | 2.17 | 0.58 | 0.38 | 1.44 | 0.36 | 0.01 |
| 2.85 | 2.38 | 0.60 | 0.41 | 2.25 | 0.74 | 0.05 |
| 2.95 | 2.34 | 0.58 | 0.45 | 2.56 | 1.22 | 0.14 |
| 3.05 | 2.05 | 0.62 | 0.48 | 2.71 | 1.88 | 0.35 |
| 3.15 | 1.72 | 0.67 | 0.51 | 2.08 | 2.36 | 0.69 |
| 3.25 | 1.39 | 0.71 | 0.57 | 2.22 | 2.54 | 1.11 |
| 3.35 | 1.11 | 0.73 | 0.61 | 2.09 | 2.55 | 1.43 |
| 3.45 | 0.89 | 0.78 | 0.66 | 2.35 | 2.67 | 1.83 |
| 3.55 | 0.75 | 0.85 | 0.71 | 1.91 | 2.33 | 2.13 |
| 3.65 | 0.70 | 0.85 | 0.77 | 1.38 | 2.03 | 2.16 |
| 3.75 | 0.64 | 0.91 | 0.83 | 1.22 | 1.80 | 2.03 |
| 3.85 | 0.62 | 0.98 | 0.90 | 0.85 | 1.44 | 1.77 |
| 3.95 | 0.60 | 1.01 | 0.92 | 0.92 | 1.10 | 1.44 |
| 4.05 | 0.63 | 1.12 | 0.99 | 0.56 | 1.01 | 1.23 |
| 4.15 | 0.67 | 1.12 | 1.05 | 0.43 | 0.89 | 1.07 |
| 4.25 | 0.69 | 1.15 | 1.11 | 0.69 | 0.80 | 1.02 |
| 4.35 | 0.75 | 1.22 | 1.18 | 0.27 | 0.80 | 0.99 |
| 4.45 | 0.81 | 1.24 | 1.22 | 0.43 | 0.72 | 0.96 |
| 4.55 | 0.87 | 1.22 | 1.24 | 0.31 | 0.67 | 0.95 |
| 4.65 | 0.90 | 1.29 | 1.26 | 0.56 | 0.74 | 0.92 |
| 4.75 | 0.96 | 1.15 | 1.21 | 0.23 | 0.68 | 0.89 |
| 4.85 | 1.01 | 1.07 | 1.16 | 0.44 | 0.71 | 0.89 |
| 4.95 | 1.04 | 1.07 | 1.10 | 0.33 | 0.71 | 0.88 |
| 5.05 | 1.07 | 0.98 | 1.03 | 0.29 | 0.75 | 0.88 |
| 5.15 | 1.12 | 0.89 | 0.97 | 0.41 | 0.76 | 0.87 |
| 5.25 | 1.14 | 0.88 | 0.94 | 0.39 | 0.78 | 0.88 |
| 5.35 | 1.14 | 0.85 | 0.93 | 0.48 | 0.83 | 0.88 |
| 5.45 | 1.14 | 0.82 | 0.92 | 0.42 | 0.86 | 0.88 |
| 5.55 | 1.13 | 0.82 | 0.92 | 0.43 | 0.82 | 0.90 |
| 5.65 | 1.10 | 0.82 | 0.93 | 0.68 | 0.87 | 0.91 |
| 5.75 | 1.08 | 0.88 | 0.95 | 0.55 | 0.92 | 0.91 |
| 5.85 | 1.03 | 0.84 | 0.96 | 0.52 | 0.95 | 0.95 |
| 5.95 | 1.01 | 0.90 | 0.96 | 0.81 | 1.03 | 0.95 |

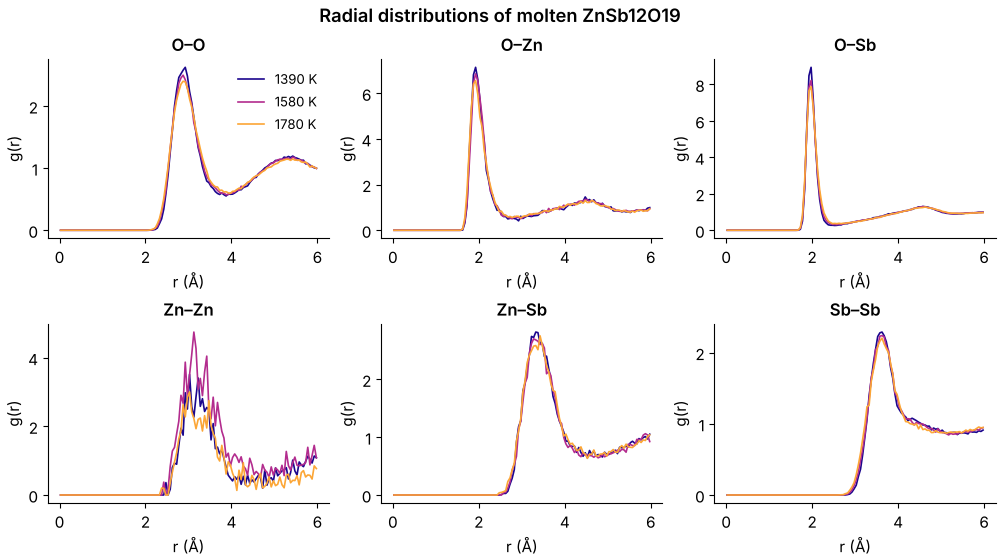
The radial distribution of each pair of elements in molten ZnSb12O19, at 1390, 1580 and 1780 K.

The number of neighbours is the integral of 4πr²ρ g(r) out to the minimum after the first peak, on the finer steps. A peak under 0.8 doesn't count, and a pair is left out unless g(r), smoothed, then falls to under 1 and under 0.6 of the peak within the range gathered.

| T (K) | Pair | Peak (Å) | Height | Minimum (Å) | Of the second round the first | Of the first round the second |
| --- | --- | --- | --- | --- | --- | --- |
| 1390 | O–O | 2.93 | 2.6 | 3.90 | 6.44 | 6.44 |
| 1580 | O–O | 2.88 | 2.5 | 3.90 | 6.50 | 6.50 |
| 1780 | O–O | 2.88 | 2.4 | 3.95 | 6.55 | 6.55 |
| 1390 | O–Zn | 1.93 | 7.1 | 2.90 | 0.23 | 4.41 |
| 1580 | O–Zn | 1.93 | 6.9 | 2.80 | 0.23 | 4.31 |
| 1780 | O–Zn | 1.93 | 6.6 | 2.80 | 0.22 | 4.15 |
| 1390 | O–Sb | 1.98 | 8.9 | 2.55 | 1.99 | 3.14 |
| 1580 | O–Sb | 1.98 | 8.2 | 2.60 | 2.03 | 3.21 |
| 1780 | O–Sb | 1.98 | 7.9 | 2.60 | 2.03 | 3.21 |
| 1390 | Zn–Zn | 3.23 | 3.4 | 4.45 | 0.57 | 0.57 |
| 1580 | Zn–Zn | 3.12 | 4.7 | 4.65 | 0.91 | 0.91 |
| 1780 | Zn–Zn | 3.03 | 3.0 | 4.80 | 0.58 | 0.58 |
| 1390 | Zn–Sb | 3.33 | 2.8 | 4.85 | 8.58 | 0.72 |
| 1580 | Zn–Sb | 3.28 | 2.7 | 4.80 | 8.24 | 0.69 |
| 1780 | Zn–Sb | 3.43 | 2.8 | 4.55 | 7.37 | 0.61 |
| 1390 | Sb–Sb | 3.62 | 2.3 | 5.40 | 10.64 | 10.64 |
| 1580 | Sb–Sb | 3.62 | 2.2 | 5.30 | 10.11 | 10.11 |
| 1780 | Sb–Sb | 3.62 | 2.2 | 5.15 | 8.91 | 8.91 |

## Diffusion

The mean squared displacement of O, in Å²:

| Time (ps) | 1390 K | 1580 K | 1780 K |
| --- | --- | --- | --- |
| 0.1 | 0.42 | 0.49 | 0.57 |
| 0.2 | 0.76 | 0.88 | 1.03 |
| 0.3 | 1.04 | 1.21 | 1.43 |
| 0.4 | 1.27 | 1.50 | 1.79 |
| 0.7 | 1.75 | 2.12 | 2.67 |
| 1.2 | 2.19 | 2.78 | 3.75 |
| 1.9 | 2.53 | 3.45 | 4.94 |
| 3.1 | 3.08 | 4.53 | 6.78 |
| 5.0 | 3.84 | 6.27 | 9.55 |
| 7.5 | 4.69 | 8.43 | 13.23 |
| 10.0 | 5.58 | 10.37 | 16.94 |
| 12.5 | 6.37 | 12.41 | 20.68 |
| 15.0 | 7.03 | 14.49 | 24.19 |
| 17.5 | 7.83 | 16.27 | 28.23 |
| 20.0 | 8.70 | 18.12 | 32.19 |

The mean squared displacement of Zn, in Å²:

| Time (ps) | 1390 K | 1580 K | 1780 K |
| --- | --- | --- | --- |
| 0.1 | 0.29 | 0.33 | 0.38 |
| 0.2 | 0.60 | 0.68 | 0.83 |
| 0.3 | 0.82 | 0.95 | 1.19 |
| 0.4 | 0.99 | 1.19 | 1.52 |
| 0.7 | 1.41 | 1.77 | 2.38 |
| 1.2 | 1.84 | 2.47 | 3.54 |
| 1.9 | 2.29 | 3.23 | 4.86 |
| 3.1 | 2.96 | 4.55 | 7.01 |
| 5.0 | 3.96 | 6.94 | 10.58 |
| 7.5 | 5.18 | 9.72 | 15.40 |
| 10.0 | 6.51 | 12.55 | 20.23 |
| 12.5 | 7.64 | 14.92 | 25.45 |
| 15.0 | 8.45 | 17.77 | 30.06 |
| 17.5 | 9.52 | 19.10 | 35.25 |
| 20.0 | 10.75 | 20.84 | 41.15 |

The mean squared displacement of Sb, in Å²:

| Time (ps) | 1390 K | 1580 K | 1780 K |
| --- | --- | --- | --- |
| 0.1 | 0.17 | 0.19 | 0.22 |
| 0.2 | 0.41 | 0.47 | 0.55 |
| 0.3 | 0.64 | 0.75 | 0.89 |
| 0.4 | 0.84 | 0.99 | 1.19 |
| 0.7 | 1.25 | 1.52 | 1.93 |
| 1.2 | 1.59 | 2.07 | 2.81 |
| 1.9 | 1.85 | 2.59 | 3.79 |
| 3.1 | 2.27 | 3.45 | 5.30 |
| 5.0 | 2.86 | 4.83 | 7.54 |
| 7.5 | 3.50 | 6.56 | 10.47 |
| 10.0 | 4.18 | 8.07 | 13.42 |
| 12.5 | 4.80 | 9.65 | 16.46 |
| 15.0 | 5.26 | 11.23 | 19.49 |
| 17.5 | 5.93 | 12.89 | 22.82 |
| 20.0 | 6.63 | 14.34 | 25.76 |

D is a sixth of the slope between a tenth and four tenths of the run, with an error from resampling the atoms. The table has it in 10⁻⁵ cm²/s, which is a tenth of an Å²/ps.

| Element | 1390 K | 1580 K | 1780 K |
| --- | --- | --- | --- |
| O | 0.53 ± 0.03 | 1.32 ± 0.07 | 2.50 ± 0.10 |
| Zn | 0.74 ± 0.15 | 1.56 ± 0.24 | 3.36 ± 0.61 |
| Sb | 0.41 ± 0.02 | 1.06 ± 0.06 | 2.03 ± 0.11 |

## Ionic conductivity

If the ions moved independently with their nominal charges, σ would be Σ N q² D / (V kT), which is 16.02 S/cm when q is in e, D in Å²/ps, V in Å³ and kT in eV. At 1390 K that is 16.02 × (304 × 2² × 0.0531 + 16 × 2² × 0.0737 + 192 × 3² × 0.0410)/(11143 × 0.1198) = 1.68 S/cm. Ions that are bound in a complex move together and carry less. So the second value uses the growth of the squared total dipole, Σ q r, between 1 and 3 ps, in the place of 6 t Σ N q² D. Its error is from five blocks.

| T (K) | Independent (S/cm) | Dipole's growth over 6 t V (e²/Å ps) | Together (S/cm) |
| --- | --- | --- | --- |
| 1390 | 1.68 ± 0.06 | 6.38e-3 ± 1.55e-3 | 0.85 ± 0.21 |
| 1580 | 3.74 ± 0.14 | 1.22e-2 ± 1.48e-3 | 1.44 ± 0.17 |
| 1780 | 6.15 ± 0.20 | 1.37e-2 ± 3.24e-3 | 1.43 ± 0.34 |

## Viscosity

The viscosity is V/kT times the integral of a shear stress's correlation with itself. Five independent shear stresses were followed, each in two halves of the run, and the error is the standard error of those ten. The table has the integral in mPa s against its upper limit.

| Limit (ps) | 1390 K | 1580 K | 1780 K |
| --- | --- | --- | --- |
| 0.2 | 1.65 ± 0.16 | 1.55 ± 0.11 | 1.37 ± 0.11 |
| 0.4 | 2.36 ± 0.32 | 2.20 ± 0.18 | 1.90 ± 0.21 |
| 0.6 | 2.94 ± 0.47 | 2.67 ± 0.23 | 2.25 ± 0.30 |
| 0.8 | 3.43 ± 0.60 | 3.18 ± 0.32 | 2.61 ± 0.41 |
| 1.0 | 3.96 ± 0.72 | 3.54 ± 0.40 | 2.84 ± 0.50 |
| 1.2 | 4.36 ± 0.88 | 3.79 ± 0.50 | 3.01 ± 0.57 |
| 1.4 | 4.80 ± 1.04 | 4.08 ± 0.60 | 3.24 ± 0.67 |
| 1.6 | 5.25 ± 1.21 | 4.47 ± 0.69 | 3.45 ± 0.74 |
| 1.8 | 5.71 ± 1.32 | 4.72 ± 0.75 | 3.60 ± 0.83 |
| 2.0 | 6.12 ± 1.44 | 5.09 ± 0.85 | 3.66 ± 0.91 |
| 2.2 | 6.58 ± 1.54 | 5.35 ± 0.93 | 3.68 ± 0.98 |
| 2.4 | 7.05 ± 1.66 | 5.60 ± 1.00 | 3.78 ± 1.03 |
| 2.6 | 7.45 ± 1.75 | 5.74 ± 1.07 | 3.82 ± 1.10 |
| 2.8 | 7.76 ± 1.82 | 5.86 ± 1.14 | 3.94 ± 1.14 |
| 3.0 | 8.10 ± 1.90 | 6.03 ± 1.23 | 3.92 ± 1.19 |
| 3.2 | 8.40 ± 1.97 | 6.19 ± 1.34 | 4.02 ± 1.28 |
| 3.4 | 8.73 ± 2.03 | 6.33 ± 1.43 | 4.10 ± 1.35 |
| 3.6 | 8.98 ± 2.09 | 6.41 ± 1.48 | 4.12 ± 1.39 |
| 3.8 | 9.27 ± 2.12 | 6.44 ± 1.51 | 4.17 ± 1.46 |
| 4.0 | 9.48 ± 2.17 | 6.45 ± 1.59 | 4.15 ± 1.52 |

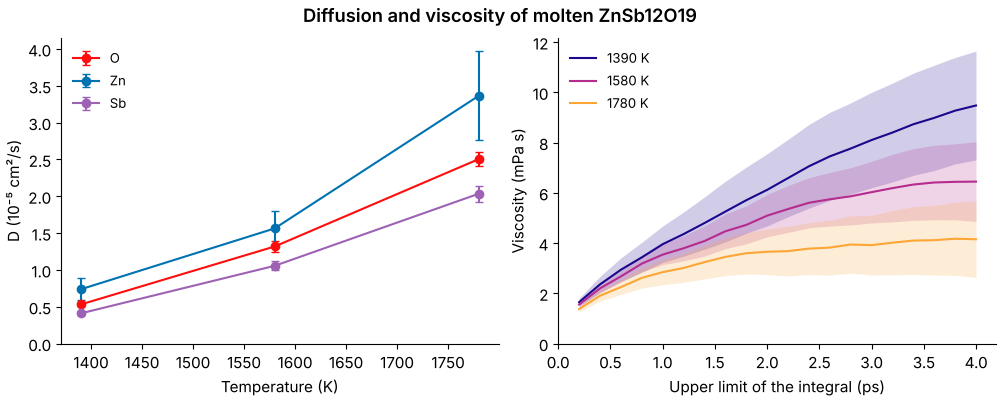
Each element's diffusion coefficient in molten ZnSb12O19 against temperature (left), and the Green–Kubo integral of its shear stress with its standard error (right). Its noise grows with the limit, so a viscosity is read from the first stretch that rises by under 15%, if there is one, and leaves out any later drift.

Noise grows with the limit, so the value taken is the mean over the first stretch, from 0.6, 1, 1.4 or 2 ps to twice that, in which the integral rises by under 15%. Half that stretch's change is added to its error in quadrature. Failing such a stretch the last is used, and gives only a lower limit if the rise is larger than the error. At 1390 K it is over 7.99 ± 2.51 mPa s, from 2 to 4 ps. At 1580 K it is 5.95 ± 1.41 mPa s, from 2 to 4 ps. At 1780 K it is 3.94 ± 1.24 mPa s, from 2 to 4 ps.
